# Thermoelectric transport: Sc3Si2As3F32, polymorph S1

The bands are VASP's, in r²SCAN, with a Hubbard U where the polymorph has one.

The nominal charges in Sc3Si2As3F32 are Sc +3, Si +4, As +5 and F -1.

## Thermoelectric transport in Sc3Si2As3F32 (S1)

The values are those of state S1, which stands for the polymorph. The bands, and any rates of scattering, are those of the calculation of the carriers.

### From the bands alone

The Seebeck coefficient S is the mean entropy that a carrier takes with it, over its charge. It depends on how the time between collisions changes with energy, and not on its size, so with few carriers, all of one kind, the bands nearly settle it. Rigid bands are filled to each doping. Two simple models show how much it hangs on the scattering: one time for all carriers, and a rate in proportion to the density of states, as sound waves give. σ/τ is the conductivity for each second of that one time. A mean S is tr(σS)/tr σ, in which each direction counts by its conductivity, so off-diagonal terms can put it outside the three entries shown. The second model's rate can turn the sign of S, which is that model's doing and no prediction. Where heat excites about as many carriers as the doping gives, electrons and holes cancel in S, which then hangs on the gap and on the ratio of their times.

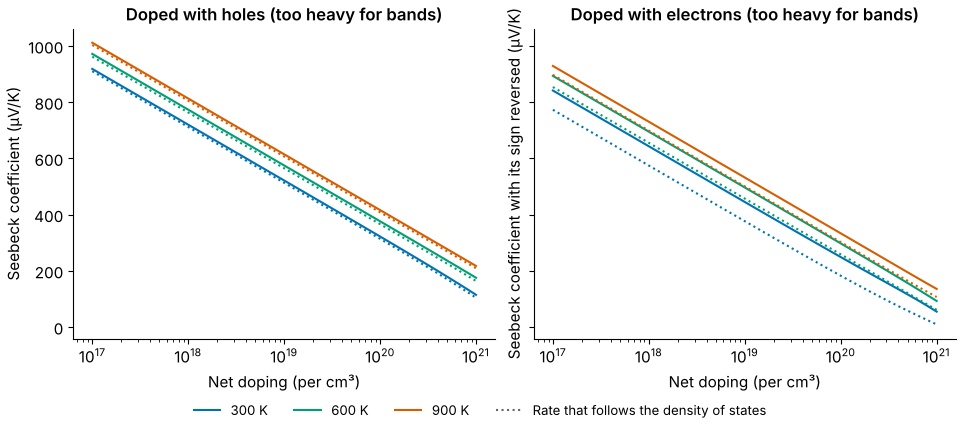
The Seebeck coefficient of Sc3Si2As3F32 (S1) from its bands alone, for grains side by side. Solid lines give every carrier the same time between collisions, and dotted ones a rate of scattering in proportion to the density of states. Where the carriers are too heavy for bands, the values are only formal.

With holes, which are too heavy for band transport, so that these are formal values, BoltzTraP2's sums give the following, with S in μV/K:

| T (K) | Net doping per cm³ | Fermi level into the band (eV) | S xx | S yy | S zz | Mean S | Mean S in the second model | σ/τ (S/(m s)) |
| --- | --- | --- | --- | --- | --- | --- | --- | --- |
| 300 | 10¹⁷ | −0.247 | +914 | +950 | +1093 | +919 | +910 | 8.38×10¹³ |
| 300 | 3×10¹⁷ | −0.219 | +819 | +855 | +998 | +824 | +816 | 2.52×10¹⁴ |
| 300 | 10¹⁸ | −0.188 | +715 | +752 | +895 | +720 | +712 | 8.38×10¹⁴ |
| 300 | 3×10¹⁸ | −0.159 | +620 | +657 | +800 | +625 | +617 | 2.51×10¹⁵ |
| 300 | 10¹⁹ | −0.128 | +517 | +553 | +696 | +522 | +513 | 8.36×10¹⁵ |
| 300 | 3×10¹⁹ | −0.100 | +422 | +459 | +601 | +427 | +418 | 2.50×10¹⁶ |
| 300 | 10²⁰ | −0.068 | +317 | +356 | +497 | +322 | +314 | 8.16×10¹⁶ |
| 300 | 3×10²⁰ | −0.038 | +220 | +263 | +402 | +225 | +217 | 2.32×10¹⁷ |
| 300 | 10²¹ | −0.001 | +106 | +164 | +294 | +115 | +104 | 6.29×10¹⁷ |
| 600 | 10¹⁷ | −0.542 | +964 | +1008 | +1113 | +972 | +962 | 3.21×10¹³ |
| 600 | 3×10¹⁷ | −0.485 | +870 | +913 | +1019 | +877 | +867 | 9.63×10¹³ |
| 600 | 10¹⁸ | −0.423 | +766 | +809 | +915 | +774 | +763 | 3.21×10¹⁴ |
| 600 | 3×10¹⁸ | −0.366 | +671 | +715 | +820 | +679 | +669 | 9.63×10¹⁴ |
| 600 | 10¹⁹ | −0.304 | +567 | +611 | +716 | +575 | +565 | 3.20×10¹⁵ |
| 600 | 3×10¹⁹ | −0.247 | +473 | +516 | +622 | +480 | +470 | 9.58×10¹⁵ |
| 600 | 10²⁰ | −0.184 | +369 | +412 | +518 | +376 | +366 | 3.15×10¹⁶ |
| 600 | 3×10²⁰ | −0.126 | +273 | +318 | +422 | +281 | +271 | 9.11×10¹⁶ |
| 600 | 10²¹ | −0.060 | +166 | +214 | +316 | +175 | +164 | 2.67×10¹⁷ |
| 900 | 10¹⁷ | −0.852 | +1000 | +1056 | +1135 | +1012 | +1004 | 1.77×10¹³ |
| 900 | 3×10¹⁷ | −0.766 | +905 | +961 | +1040 | +917 | +909 | 5.32×10¹³ |
| 900 | 10¹⁸ | −0.673 | +802 | +857 | +936 | +813 | +805 | 1.77×10¹⁴ |
| 900 | 3×10¹⁸ | −0.588 | +707 | +762 | +842 | +719 | +711 | 5.32×10¹⁴ |
| 900 | 10¹⁹ | −0.494 | +603 | +659 | +738 | +615 | +607 | 1.77×10¹⁵ |
| 900 | 3×10¹⁹ | −0.409 | +509 | +564 | +643 | +520 | +512 | 5.30×10¹⁵ |
| 900 | 10²⁰ | −0.315 | +405 | +460 | +539 | +416 | +408 | 1.75×10¹⁶ |
| 900 | 3×10²⁰ | −0.229 | +310 | +366 | +444 | +321 | +313 | 5.12×10¹⁶ |
| 900 | 10²¹ | −0.132 | +205 | +264 | +339 | +217 | +209 | 1.57×10¹⁷ |

With four different tenths of the k-points left out of the fit, the mean S at 300 K and 10¹⁹ holes per cm³ is +521.3, +521.5, +521.3 and +521.3.

With electrons, which are too heavy for band transport, so that these are formal values, BoltzTraP2's sums give the following, with S in μV/K:

| T (K) | Net doping per cm³ | Fermi level into the band (eV) | S xx | S yy | S zz | Mean S | Mean S in the second model | σ/τ (S/(m s)) |
| --- | --- | --- | --- | --- | --- | --- | --- | --- |
| 300 | 10¹⁷ | −0.202 | −842 | −860 | −794 | −842 | −773 | 3.73×10¹⁴ |
| 300 | 3×10¹⁷ | −0.174 | −747 | −766 | −699 | −747 | −678 | 1.12×10¹⁵ |
| 300 | 10¹⁸ | −0.142 | −643 | −662 | −596 | −643 | −575 | 3.72×10¹⁵ |
| 300 | 3×10¹⁸ | −0.114 | −549 | −567 | −501 | −549 | −480 | 1.12×10¹⁶ |
| 300 | 10¹⁹ | −0.083 | −445 | −464 | −397 | −445 | −377 | 3.70×10¹⁶ |
| 300 | 3×10¹⁹ | −0.054 | −351 | −369 | −303 | −351 | −283 | 1.09×10¹⁷ |
| 300 | 10²⁰ | −0.021 | −250 | −267 | −199 | −249 | −183 | 3.45×10¹⁷ |
| 300 | 3×10²⁰ | +0.012 | −159 | −174 | −105 | −158 | −96 | 9.03×10¹⁷ |
| 300 | 10²¹ | +0.057 | −56 | −65 | 0 | −55 | −9 | 2.01×10¹⁸ |
| 600 | 10¹⁷ | −0.465 | −895 | −898 | −886 | −894 | −854 | 1.78×10¹⁴ |
| 600 | 3×10¹⁷ | −0.408 | −800 | −803 | −791 | −799 | −759 | 5.34×10¹⁴ |
| 600 | 10¹⁸ | −0.346 | −696 | −700 | −688 | −695 | −656 | 1.78×10¹⁵ |
| 600 | 3×10¹⁸ | −0.289 | −602 | −605 | −593 | −600 | −561 | 5.34×10¹⁵ |
| 600 | 10¹⁹ | −0.227 | −498 | −501 | −489 | −497 | −457 | 1.77×10¹⁶ |
| 600 | 3×10¹⁹ | −0.170 | −403 | −406 | −395 | −402 | −362 | 5.28×10¹⁶ |
| 600 | 10²⁰ | −0.106 | −299 | −302 | −293 | −298 | −259 | 1.71×10¹⁷ |
| 600 | 3×10²⁰ | −0.045 | −203 | −204 | −203 | −202 | −165 | 4.72×10¹⁷ |
| 600 | 10²¹ | +0.032 | −95 | −90 | −125 | −93 | −61 | 1.19×10¹⁸ |
| 900 | 10¹⁷ | −0.741 | −938 | −925 | −955 | −929 | −897 | 1.15×10¹⁴ |
| 900 | 3×10¹⁷ | −0.656 | −844 | −830 | −861 | −834 | −803 | 3.44×10¹⁴ |
| 900 | 10¹⁸ | −0.562 | −740 | −726 | −757 | −731 | −699 | 1.15×10¹⁵ |
| 900 | 3×10¹⁸ | −0.477 | −645 | −632 | −662 | −636 | −604 | 3.44×10¹⁵ |
| 900 | 10¹⁹ | −0.383 | −542 | −528 | −559 | −532 | −501 | 1.14×10¹⁶ |
| 900 | 3×10¹⁹ | −0.298 | −447 | −433 | −464 | −437 | −406 | 3.41×10¹⁶ |
| 900 | 10²⁰ | −0.203 | −343 | −329 | −362 | −334 | −302 | 1.11×10¹⁷ |
| 900 | 3×10²⁰ | −0.114 | −249 | −232 | −272 | −239 | −208 | 3.15×10¹⁷ |
| 900 | 10²¹ | −0.005 | −150 | −124 | −186 | −136 | −107 | 8.60×10¹⁷ |

With four different tenths of the k-points left out of the fit, the mean S at 300 K and 10¹⁹ electrons per cm³ is −445.1, −444.9, −445.1 and −445.1.

### Limits

The error bar on a Seebeck coefficient from the bands alone is its largest change when a tenth of the k-points is left out of the fit. That covers the sampling alone, and not the functional or the model. No power factor is given for holes. The holes' conductivity mass is over 3 electron masses, so they would go only about an atomic spacing between collisions, and band transport doesn't describe them. No power factor is given for electrons. The electrons' conductivity mass is over 3 electron masses, so they would go only about an atomic spacing between collisions, and band transport doesn't describe them. The holes are so heavy that they may hop, and the Seebeck coefficient of a band then doesn't apply. The electrons are so heavy that they may hop, and the Seebeck coefficient of a band then doesn't apply. The bands are taken as rigid, and as they are at 0 K. Whether the crystal can be doped so far, or survives these temperatures, isn't decided here.
